# Polymorphs under pressure: Cr2SnCl10, polymorph S2

DFT here is VASP in r²SCAN+rVV10.

The nominal charges in Cr2SnCl10 are Cr +3, Sn +4 and Cl -1.

## The polymorphs of Cr2SnCl10 under pressure

Pressure favours the denser polymorph, since its free energy rises at a rate equal to its volume. All are counted from S2, which has the lowest free energy at 300 K among those calculated in DFT, though it need not have the lowest static energy. To first order, one that lies ΔF above it and differs in volume by ΔV overtakes it at P = −ΔF/ΔV, where one GPa times one Å³ is 6.2415 meV. The static energy ΔE gives a second estimate, without vibrations or the orderings' entropy.

No new runs are needed for this. A static energy is that of the polymorph's lowest state, as it was relaxed for the ranking in r²SCAN+rVV10 without a U and with spins started parallel, with no spin–orbit coupling, and a volume is the mean over its states by their shares at 300 K. The free energies are those of the polymorphs' ranking, which adds the learned potential's harmonic vibrations and the orderings' entropy to DFT's energies. A relaxation settles a volume only roughly, so a ΔV within a chosen 0.5%, here 0.139 Å³/atom, is taken to leave the crossing unresolved.

| polymorph | volume (Å³/atom) | ΔV (Å³/atom) | ΔF at 300 K (meV/atom) | static ΔE (meV/atom) | crossing at 300 K (GPa) | static crossing (GPa) |
| --- | --- | --- | --- | --- | --- | --- |
| S2 | 27.711 | 0.000 | 0.00 | 0.00 | — | — |
| S5 | 27.830 | +0.119 | +0.23 | +0.16 | unresolved | unresolved |
| S1 | 27.190 | -0.521 | +0.82 | -1.01 | 0.25 | already lower |
| S3 | 27.710 | -0.001 | +1.08 | +0.04 | unresolved | unresolved |
| S13 | 27.533 | -0.178 | +1.11 | +0.49 | 1.00 | 0.44 |
| S7 | 27.502 | -0.209 | +1.52 | +0.11 | 1.17 | 0.08 |
| S12 | 27.732 | +0.021 | +1.64 | +0.94 | unresolved | unresolved |
| S4 | 27.188 | -0.523 | +1.73 | -0.72 | 0.53 | already lower |
| S6 | 27.212 | -0.499 | +2.00 | +0.01 | 0.64 | 0.00 |
| S8 | 27.113 | -0.598 | +2.09 | +0.10 | 0.56 | 0.03 |
| S326 | 23.636 | -4.075 | +10.46 | -3.54 | 0.41 | already lower |
| S327 | 23.614 | -4.097 | +10.68 | -3.32 | 0.42 | already lower |
| S353 | 28.980 | +1.269 | +14.54 | +15.05 | none | none |

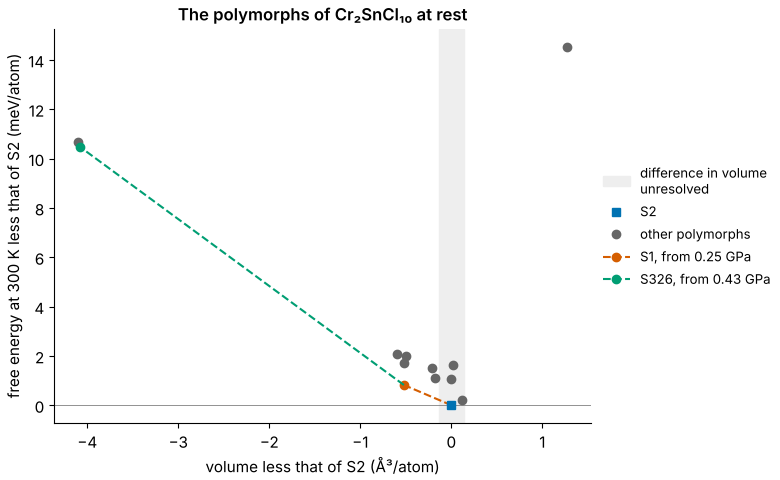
Each polymorph's free energy at 300 K against its static volume, both counted from those of S2. Pressure favours the points to the left. A dashed line leads to each polymorph that takes over, and its steepness is proportional to the pressure at which it does.

First order neglects that two polymorphs may compress differently, so it holds only at a pressure that is small beside the bulk modulus. That of S2 is 12.5 GPa, and the order is followed to a fifth of it, 2.5 GPa. At 300 K, S1 takes over from S2 at 0.82/(0.521 × 6.2415) = 0.25 GPa. Moving their difference in volume by 0.139 either way makes that 0.20 to 0.34 GPa, and each meV per atom of error in their free energies moves it by 0.31 GPa. At 300 K, S326 takes over from S1 at 9.64/(3.554 × 6.2415) = 0.43 GPa. Moving their difference in volume by 0.139 either way makes that 0.42 to 0.45 GPa, and each meV per atom of error in their free energies moves it by 0.05 GPa. Allowing for a volume that is up to 0.139 Å³/atom smaller than calculated, S327 might overtake S1 below 0.43 GPa. Allowing for a volume that is up to 0.139 Å³/atom smaller than calculated, S327 might overtake S326 below 2.5 GPa.

### How far to trust it

The thermal terms are the learned potential's and harmonic, which is poor for a polymorph with soft modes, and nothing here measures their error. The volumes are static ones at rest, so thermal expansion is left out. Only polymorphs that were calculated in DFT are compared, so a denser one that is high at rest would be missed, and so would decomposition into other compounds. The first-order comparison has no U, whose effect on that order wasn't calculated.
